# Bound pairs of defects: Ti2Sn3S7O28, polymorph F1

The nominal charges in Ti2Sn3S7O28 are Ti +4, Sn +2, S +6 and O -2.

Defects of opposite charge attract, and two antisites that undo each other can sit side by side. So the cheapest neutral exchanges or pairs of vacancies were put in one cell and relaxed, the first on its chosen site and the second on the nearest site of its kind. A vacancy near its own interstitial wasn't tried. Such a pair may heal, but where it doesn't it can be much cheaper than the two apart. Such a cell is neutral, but its dipole still meets its images. That is taken away as for two point charges, of the size that the two have when apart, in the static permittivity, and half of it joins the error bar, taken at their nominal charges if those are larger.

The supercell of 80 atoms, the settings of VASP's r²SCAN+rVV10, the formation energy and the crystal's chemical potentials are those of the native point defects. There the perfect cell's energy was −766.4444 eV, and HSE06's band edges gave E_v = 1.180 eV and a gap of 3.06 eV.

The conduction bottom is a level of single Ti ions, on which electrons trap themselves by 0.22 eV (doubtful, since in this small supercell a narrow band's own orbital looks the same as a bound carrier). So where a host Ti holds a defect's carrier, a transition level no more than 0.1 eV deeper than that is that of the host's own electrons, which the defect hardly binds. Each charge's carriers may have ended on other ions, so such a level that skips a charge is no sign of a negative U.

## The O vacancy with the Sn vacancy

The two sites are 2.84 Å apart in the perfect crystal. VASP printed this energy after each step of the relaxation, in eV, and then these last iterations.

```
   1 F= -.72686499E+03 E0= -.72685530E+03  d E =-.193798E-01
   1 F= -.72740645E+03 E0= -.72740373E+03  d E =-.727406E+03
   2 F= -.72749673E+03 E0= -.72749673E+03  d E =-.727497E+03
   3 F= -.72681407E+03 E0= -.72681407E+03  d E =-.726814E+03
   4 F= -.72808572E+03 E0= -.72808572E+03  d E =-.728086E+03
   5 F= -.72816604E+03 E0= -.72816604E+03  d E =-.728166E+03
   6 F= -.72733495E+03 E0= -.72733495E+03  d E =-.727335E+03
   7 F= -.72848203E+03 E0= -.72848203E+03  d E =-.728482E+03
   8 F= -.72847271E+03 E0= -.72847271E+03  d E =-.728473E+03
   9 F= -.72774056E+03 E0= -.72774056E+03  d E =-.727741E+03
  10 F= -.72877709E+03 E0= -.72877709E+03  d E =-.728777E+03
  11 F= -.72863634E+03 E0= -.72863634E+03  d E =-.728636E+03
  12 F= -.72893363E+03 E0= -.72893363E+03  d E =-.728934E+03
  13 F= -.72907024E+03 E0= -.72907024E+03  d E =-.729070E+03
  14 F= -.72885972E+03 E0= -.72885972E+03  d E =-.728860E+03
  15 F= -.72912923E+03 E0= -.72912923E+03  d E =-.729129E+03
  16 F= -.72904500E+03 E0= -.72904500E+03  d E =-.729045E+03
  17 F= -.72916131E+03 E0= -.72916131E+03  d E =-.729161E+03
  18 F= -.72917361E+03 E0= -.72917361E+03  d E =-.729174E+03
  19 F= -.72914385E+03 E0= -.72914385E+03  d E =-.729144E+03
  20 F= -.72919252E+03 E0= -.72919252E+03  d E =-.729193E+03
  21 F= -.72916394E+03 E0= -.72916394E+03  d E =-.729164E+03
  22 F= -.72920169E+03 E0= -.72920169E+03  d E =-.729202E+03
  23 F= -.72920510E+03 E0= -.72920510E+03  d E =-.729205E+03
  24 F= -.72919838E+03 E0= -.72919838E+03  d E =-.729198E+03
  25 F= -.72920311E+03 E0= -.72920311E+03  d E =-.729203E+03
  26 F= -.72918017E+03 E0= -.72918017E+03  d E =-.729180E+03
  27 F= -.72921466E+03 E0= -.72921466E+03  d E =-.729215E+03
  28 F= -.72920432E+03 E0= -.72920432E+03  d E =-.729204E+03
  29 F= -.72920915E+03 E0= -.72920915E+03  d E =-.729209E+03
  30 F= -.72918442E+03 E0= -.72918442E+03  d E =-.729184E+03
  31 F= -.72921972E+03 E0= -.72921972E+03  d E =-.729220E+03
  32 F= -.72919375E+03 E0= -.72919375E+03  d E =-.729194E+03
  33 F= -.72922726E+03 E0= -.72922726E+03  d E =-.729227E+03
  34 F= -.72922387E+03 E0= -.72922387E+03  d E =-.729224E+03
  35 F= -.72922362E+03 E0= -.72922362E+03  d E =-.729224E+03
  36 F= -.72921663E+03 E0= -.72921663E+03  d E =-.729217E+03
  37 F= -.72922093E+03 E0= -.72922093E+03  d E =-.729221E+03
  38 F= -.72920912E+03 E0= -.72920912E+03  d E =-.729209E+03
  39 F= -.72920870E+03 E0= -.72920870E+03  d E =-.729209E+03
  40 F= -.72919294E+03 E0= -.72919294E+03  d E =-.729193E+03
   1 F= -.72919385E+03 E0= -.72919385E+03  d E =-.101807E-39
   1 F= -.72922776E+03 E0= -.72922776E+03  d E =-.529373E-20

       N       E                     dE             d eps       ncg     rms          rms(c)
DAV:   1    -0.729227750955E+03   -0.72923E+03   -0.17130E-04   328   0.345E-02    0.192E-02
DAV:   2    -0.729227757239E+03   -0.62844E-05   -0.40643E-05   288   0.194E-02    0.156E-02
DAV:   3    -0.729227757575E+03   -0.33603E-06   -0.14557E-05   288   0.109E-02
   1 F= -.72922776E+03 E0= -.72922776E+03  d E =-.529373E-20

  free  energy   TOTEN  =      -729.22775758 eV
  energy  without entropy=     -729.22775758  energy(sigma->0) =     -729.22775758
```

With the other k-point the same atoms gave this.

```
   1 F= -.72920360E+03 E0= -.72920360E+03  d E =-.411773E-12
```

Among the native defects, the two relaxed states gave these values.

| State | E_defect − E_perfect (eV) | Far atoms' constant (V) | E_corr (eV) | E_f against the pure elements, at E_F = 0 (eV) |
|---|---|---|---|---|
| O vacancy at 0 | 7.714 | 0.000 | 0.000 | 2.04 |
| Sn vacancy at 0 | 29.469 | 0.000 | 0.000 | 5.13 |

The pair's cell lies −729.2278 − (−766.4444) = 37.217 eV from the perfect one, and its largest force ended at 0.282 eV/Å. The relaxation and the second sampling of k took 77 min of wall time on 16 CPU cores. Far apart the two are cheapest at charges 0 and 0, where they cost (7.714) + (0.000) + (29.469) + (0.000) = 37.182 eV, counting each one's difference and its correction. Their binding energy is 37.182 − (37.217) = −0.03 ± 0.07 eV, where a positive value means that they attract. The error bar covers the k-points, the corrections and the three relaxations, and leaves out strain between images and the functional. With the removed atoms returned to their reservoirs, the pair costs 3.15 eV when fixed by the rival phases.

At the undoped crystal's Fermi level at 600 K a lone defect can take another charge. In their lowest charges there, the two cost 1.71 eV when fixed by the rival phases, so against those the neutral pair is bound by −1.44 eV. A charged pair wasn't tried, and could bind more.

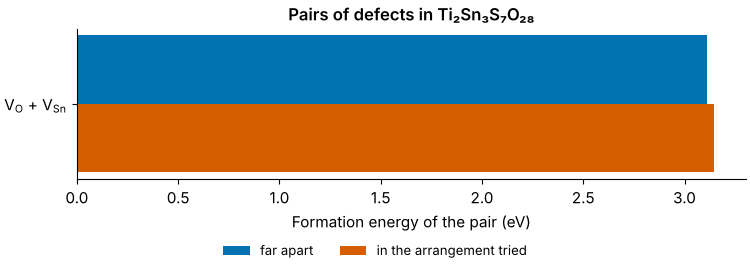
Each neutral pair's formation energy with its two defects far apart, and with the second on the nearest site of its kind to the first one's chosen site, which needn't be the closest pair in the crystal. The difference is their binding energy. A subscript is the site.

One arrangement of each pair was tried: the first defect on its chosen site, and the second on the nearest to that, which needn't be its own best. Another may bind more strongly.
